# Ion migration and ionic conductivity: Sr5Ge2Cl2, polymorph S1

The nominal charges in Sr5Ge2Cl2 are Sr +2, Ge -4 and Cl -1.

Barriers to a vacancy's hops by the climbing-image nudged elastic band, and its diffusion by molecular dynamics, in a learned interatomic potential that is given the cell's charge. It asks whether any ion moves easily enough to conduct. Only single vacancies are followed. Interstitials, the cost of making a vacancy, its trapping by dopants, grain boundaries and electronic conduction are left out, and the nuclei are classical. Runs with vacancies were made only for Cl, which needn't be the most mobile ion. No barrier was checked in DFT.

## The cell

The hops below are between the numbered atoms of the cell as the potential relaxed it.

Relaxed again in the learned potential, the cell has 36 atoms, with a = 7.523, b = 9.059 and c = 16.242 Å, α = 90.0°, β = 90.0° and γ = 90.0°. Its volume is 30.749 Å³ per atom, 0.7% less than in r²SCAN+rVV10. This is the smallest cell with its shortest edges, and all directions below refer to it.

| Atom | Element | x | y | z |
| --- | --- | --- | --- | --- |
| 1 | Cl | 0.7902 | 0.1703 | 0.7956 |
| 2 | Cl | 0.7902 | 0.6703 | 0.2044 |
| 3 | Cl | 0.2098 | 0.8297 | 0.2044 |
| 4 | Cl | 0.2098 | 0.3297 | 0.7956 |
| 5 | Cl | 0.2098 | 0.1703 | 0.2956 |
| 6 | Cl | 0.2098 | 0.6703 | 0.7044 |
| 7 | Cl | 0.7902 | 0.8297 | 0.7044 |
| 8 | Cl | 0.7902 | 0.3297 | 0.2956 |
| 9 | Ge | 0.7355 | 0.0530 | 0.0661 |
| 10 | Ge | 0.7355 | 0.5530 | 0.9339 |
| 11 | Ge | 0.7355 | 0.9470 | 0.4339 |
| 12 | Ge | 0.7355 | 0.4470 | 0.5661 |
| 13 | Ge | 0.2645 | 0.0530 | 0.5661 |
| 14 | Ge | 0.2645 | 0.5530 | 0.4339 |
| 15 | Ge | 0.2645 | 0.9470 | 0.9339 |
| 16 | Ge | 0.2645 | 0.4470 | 0.0661 |
| 17 | Sr | 0.2949 | 0.3855 | 0.6165 |
| 18 | Sr | 0.2949 | 0.8855 | 0.3835 |
| 19 | Sr | 0.7051 | 0.6145 | 0.3835 |
| 20 | Sr | 0.7051 | 0.1145 | 0.6165 |
| 21 | Sr | 0.5000 | 0.7500 | 0.0739 |
| 22 | Sr | 1.0000 | 0.2500 | 0.9553 |
| 23 | Sr | 0.5000 | 0.2500 | 0.9261 |
| 24 | Sr | 0.0000 | 0.7500 | 0.0447 |
| 25 | Sr | 0.8435 | 0.0000 | 0.2500 |
| 26 | Sr | 0.8435 | 0.5000 | 0.7500 |
| 27 | Sr | 0.7051 | 0.3855 | 0.1165 |
| 28 | Sr | 0.7051 | 0.8855 | 0.8835 |
| 29 | Sr | 0.2949 | 0.6145 | 0.8835 |
| 30 | Sr | 0.2949 | 0.1145 | 0.1165 |
| 31 | Sr | 1.0000 | 0.7500 | 0.5447 |
| 32 | Sr | 0.5000 | 0.2500 | 0.4261 |
| 33 | Sr | 0.0000 | 0.2500 | 0.4553 |
| 34 | Sr | 0.5000 | 0.7500 | 0.5739 |
| 35 | Sr | 0.1565 | 0.0000 | 0.7500 |
| 36 | Sr | 0.1565 | 0.5000 | 0.2500 |

## Hops of a Cl vacancy

Taking out one Cl ion leaves a cell of charge +1, by the nominal charges, and that was given to the potential. The box was 2×2×1 cells, with 144 sites and a width of 15.0 Å. All energies are differences at one charge. In Pcca the cell's 8 Cl sites are of 1 kind, with 6 distinct hops of up to 6.5 Å. All were calculated. A longer hop, or a way through another element's sites, can be easier, so the barriers below are upper bounds in that respect.

For each hop both ends were relaxed, and a band of seven images between them was relaxed with its highest image climbing to the saddle, until no nudged force was over 0.03 eV/Å. Each band follows, with the moving ion's fractional coordinates. Energies are measured from the lowest point of all the bands, which is the vacancy's lowest form and can lie between two sites. A band can settle on a ridge or fail to converge, so those that failed, and those within 0.25 eV of the highest crossing, were tried twice more from other starts. The lowest is kept.

Hop 1 takes the ion from the site of atom 8 in cell [0 0 0] to that of atom 2. At the highest image its neighbours are Sr at 2.77, Sr at 2.78, Sr at 2.83, Cl at 4.09, Cl at 4.13, Sr at 4.24 Å. The tries that converged had saddles at 0.761, 0.758 and 0.757 eV.

| Path (Å) | x | y | z | Energy (eV) |
| --- | --- | --- | --- | --- |
| 0.00 | 0.791 | 0.332 | 0.295 | 0.001 |
| 0.50 | 0.807 | 0.364 | 0.288 | 0.097 |
| 0.98 | 0.817 | 0.406 | 0.277 | 0.395 |
| 1.47 | 0.820 | 0.450 | 0.264 | 0.655 |
| 1.97 | 0.821 | 0.497 | 0.251 | 0.757 |
| 2.47 | 0.820 | 0.546 | 0.237 | 0.671 |
| 2.97 | 0.818 | 0.591 | 0.224 | 0.418 |
| 3.47 | 0.808 | 0.634 | 0.213 | 0.105 |
| 3.97 | 0.791 | 0.668 | 0.204 | 0.001 |

Hop 2 takes the ion from the site of atom 3 in cell [1 0 0] to that of atom 2. At the highest image its neighbours are Sr at 2.86, Sr at 2.86, Sr at 3.00, Sr at 3.28, Sr at 3.30, Cl at 4.06 Å. The tries that converged had saddles at 0.643, 0.644 and 0.642 eV.

| Path (Å) | x | y | z | Energy (eV) |
| --- | --- | --- | --- | --- |
| 0.00 | 1.207 | 0.829 | 0.204 | 0.000 |
| 0.54 | 1.162 | 0.821 | 0.210 | 0.077 |
| 1.07 | 1.109 | 0.801 | 0.221 | 0.311 |
| 1.58 | 1.056 | 0.776 | 0.229 | 0.536 |
| 2.09 | 1.002 | 0.751 | 0.233 | 0.642 |
| 2.64 | 0.943 | 0.723 | 0.229 | 0.531 |
| 3.18 | 0.888 | 0.697 | 0.220 | 0.290 |
| 3.71 | 0.833 | 0.678 | 0.209 | 0.062 |
| 4.23 | 0.792 | 0.671 | 0.204 | 0.000 |

Hop 3 takes the ion from the site of atom 7 in cell [0 0 0] to that of atom 6. At the highest image its neighbours are Sr at 2.87, Sr at 3.02, Sr at 3.03, Sr at 3.18, Sr at 3.19, Ge at 4.09 Å.

| Path (Å) | x | y | z | Energy (eV) |
| --- | --- | --- | --- | --- |
| 0.00 | 0.798 | 0.832 | 0.704 | 0.001 |
| 0.69 | 0.729 | 0.823 | 0.710 | 0.148 |
| 1.38 | 0.648 | 0.813 | 0.722 | 0.451 |
| 2.08 | 0.570 | 0.787 | 0.735 | 0.702 |
| 2.78 | 0.501 | 0.750 | 0.742 | 0.881 |
| 3.47 | 0.434 | 0.715 | 0.736 | 0.713 |
| 4.17 | 0.355 | 0.689 | 0.722 | 0.463 |
| 4.88 | 0.273 | 0.678 | 0.710 | 0.152 |
| 5.58 | 0.203 | 0.668 | 0.704 | 0.002 |

Hop 4 takes the ion from the site of atom 6 in cell [1 −1 0] to that of atom 1. At the highest image its neighbours are Sr at 2.79, Sr at 2.80, Sr at 2.89, Cl at 3.23, Sr at 3.47, Sr at 4.22 Å.

| Path (Å) | x | y | z | Energy (eV) |
| --- | --- | --- | --- | --- |
| 0.00 | 1.210 | -0.331 | 0.705 | 0.001 |
| 1.15 | 1.151 | -0.315 | 0.711 | 0.279 |
| 2.31 | 1.075 | -0.281 | 0.723 | 0.739 |
| 3.47 | 0.972 | -0.215 | 0.725 | 1.180 |
| 4.64 | 0.891 | -0.133 | 0.712 | 1.265 |
| 5.83 | 0.868 | -0.036 | 0.731 | 1.425 |
| 7.16 | 0.842 | 0.079 | 0.769 | 0.958 |
| 8.49 | 0.814 | 0.147 | 0.791 | 0.316 |
| 9.84 | 0.790 | 0.170 | 0.795 | 0.001 |

Hop 5 takes the ion from the site of atom 6 in cell [0 −1 0] to that of atom 4. At the highest image its neighbours are Sr at 2.77, Sr at 2.92, Sr at 2.92, Cl at 3.16, Cl at 3.18, Sr at 3.39 Å.

| Path (Å) | x | y | z | Energy (eV) |
| --- | --- | --- | --- | --- |
| 0.00 | 0.210 | -0.330 | 0.704 | 0.001 |
| 1.24 | 0.334 | -0.291 | 0.720 | 0.389 |
| 2.47 | 0.440 | -0.215 | 0.742 | 0.964 |
| 3.69 | 0.497 | -0.111 | 0.741 | 1.392 |
| 4.91 | 0.512 | -0.004 | 0.750 | 1.575 |
| 6.12 | 0.494 | 0.105 | 0.756 | 1.409 |
| 7.35 | 0.442 | 0.210 | 0.757 | 0.980 |
| 8.58 | 0.337 | 0.290 | 0.780 | 0.403 |
| 9.82 | 0.211 | 0.329 | 0.796 | 0.000 |

Hop 6 takes the ion from the site of atom 6 in cell [0 −1 0] to that of atom 1. At the highest image its neighbours are Sr at 2.80, Sr at 2.90, Sr at 2.96, Sr at 3.04, Cl at 3.08, Ge at 3.81 Å.

| Path (Å) | x | y | z | Energy (eV) |
| --- | --- | --- | --- | --- |
| 0.00 | 0.210 | -0.329 | 0.704 | 0.000 |
| 1.07 | 0.310 | -0.306 | 0.714 | 0.233 |
| 2.14 | 0.416 | -0.257 | 0.735 | 0.732 |
| 3.21 | 0.475 | -0.172 | 0.744 | 1.252 |
| 4.30 | 0.517 | -0.067 | 0.742 | 1.464 |
| 5.35 | 0.545 | 0.030 | 0.762 | 1.155 |
| 6.40 | 0.591 | 0.113 | 0.774 | 0.623 |
| 7.46 | 0.697 | 0.165 | 0.787 | 0.246 |
| 8.52 | 0.788 | 0.171 | 0.796 | 0.000 |

A hop's forward barrier is its saddle less its start, and its backward one the saddle less its end. The last column is the furthest that any other atom ends from where it began, which is large when the hop rearranges its surroundings.

| Hop | Length (Å) | Start (eV) | Saddle (eV) | End (eV) | Forward (eV) | Back (eV) | Steps | Others move (Å) |
| --- | --- | --- | --- | --- | --- | --- | --- | --- |
| 1 | 3.42 | 0.001 | 0.757 | 0.001 | 0.756 | 0.757 | 47 | 0.07 |
| 2 | 3.47 | 0.000 | 0.642 | 0.000 | 0.642 | 0.642 | 64 | 0.07 |
| 3 | 4.60 | 0.001 | 0.881 | 0.002 | 0.881 | 0.880 | 46 | 0.05 |
| 4 | 5.72 | 0.001 | 1.425 | 0.001 | 1.424 | 1.424 | 70 | 0.07 |
| 5 | 6.15 | 0.001 | 1.575 | 0.000 | 1.574 | 1.575 | 53 | 0.07 |
| 6 | 6.46 | 0.000 | 1.464 | 0.000 | 1.464 | 1.464 | 62 | 0.06 |

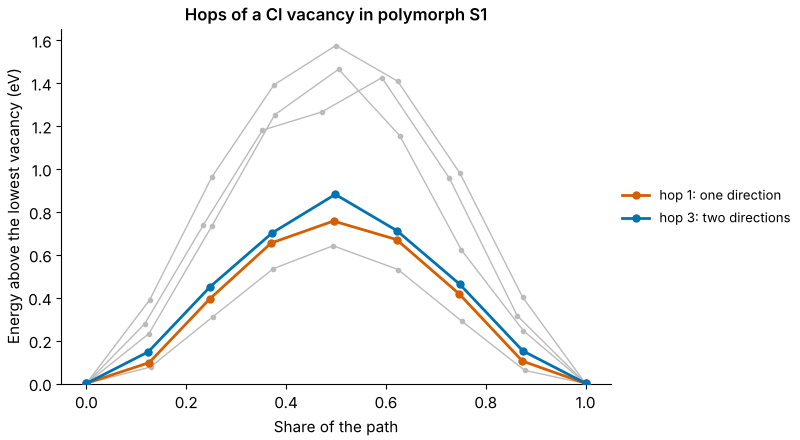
The energy along 6 hops of a Cl vacancy in polymorph S1, with a point for each image of the band. The coloured ones are those that first open a way across the crystal.

The ends also give a vacancy's energy on each kind of site. Where the lowest and highest differ, the vacancy can relax in more than one way.

| Atoms | Lowest end (eV) | Highest end (eV) |
| --- | --- | --- |
| 1, 2, 3, 4, 5, 6, 7 and 8 | 0.000 | 0.002 |

An easy hop may only rattle a vacancy between two sites. So the hops and their copies under the symmetry were added in order of their saddles, until they joined a site to its own image in another cell. That saddle, measured from the lowest vacancy, is the barrier to crossing the crystal.

| Crosses | Barrier (eV) | Set by hop |
| --- | --- | --- |
| along [0 1 0] | 0.757 | 1 |
| within the (0 0 1) planes | 0.881 | 3 |

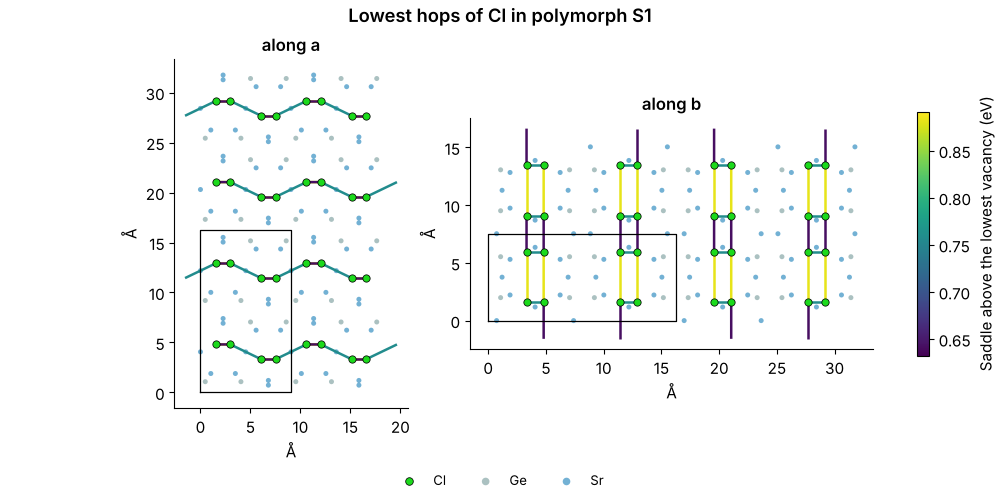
The Cl sites of polymorph S1 (outlined) and the hops between them whose saddles lie at most 0.88 eV above the lowest vacancy, drawn as straight lines and coloured by that height. They cross the crystal within the (0 0 1) planes. The black outline is the smallest cell (a, b, c = 7.52, 9.06, 16.24 Å; α, β, γ = 90°, 90°, 90°), whose axes needn't be the conventional cell's. Hops that overlap in projection may lie at different depths.

A vacancy's strain and charge reach its images, so the limiting hops were found again in 3×2×2 cells (432 sites, 18.1 Å wide). The largest of the changes in a hop's forward barrier, its backward barrier and its saddle's height above the band's lowest point is taken as the error, or 0.01 eV if it's less.

| Hop | The band's energies in the larger box (eV) | Forward and back there (eV) | In the first box (eV) |
| --- | --- | --- | --- |
| 1 | 0.000, 0.104, 0.457, 0.806, 0.904, 0.768, 0.399, 0.085, -0.002 | 0.904, 0.906 | 0.756, 0.757 |
| 3 | 0.000, 0.157, 0.478, 0.747, 0.855, 0.770, 0.498, 0.163, 0.000 | 0.855, 0.855 | 0.881, 0.880 |

A Cl vacancy crosses the crystal along [0 1 0] over 0.76 ± 0.15 eV and within the (0 0 1) planes over 0.88 ± 0.03 eV. The error is the change in the limiting hop's own barrier in a larger box,
  though a way in more directions may need an earlier row's hop too, and share its error. It leaves out any change in that hop's height above the lowest vacancy, and the potential's own error. No chain of the hops tried crosses it in the third direction.

With no vacancies put in, the molecular dynamics of the perfect crystal resolved a D for Cl at 1075 and 1325 K. At 1325 K it was 1.0 × 10⁻⁵ cm²/s, with 33 of 48 atoms beyond 2 Å and 11 beyond 6 Å. Of the other atoms 0% went beyond 2 Å.

## Hops of an Sr vacancy

Taking out one Sr ion leaves a cell of charge -2, by the nominal charges, and that was given to the potential. The box was 2×2×1 cells, with 144 sites and a width of 15.0 Å. All energies are differences at one charge. In Pcca the cell's 20 Sr sites are of 4 kinds, with 32 distinct hops of up to 6.5 Å. The shortest, and any others needed to join the sites, were calculated, 16 in all. A longer hop, or a way through another element's sites, can be easier, so the barriers below are upper bounds in that respect.

For each hop both ends were relaxed, and a band of seven images between them was relaxed with its highest image climbing to the saddle, until no nudged force was over 0.03 eV/Å. Each band follows, with the moving ion's fractional coordinates. Energies are measured from the lowest point of all the bands, which is the vacancy's lowest form and can lie between two sites. A band can settle on a ridge or fail to converge, so those that failed, and those within 0.25 eV of the highest crossing, were tried twice more from other starts. The lowest is kept.

Hop 1 takes the ion from the site of atom 27 in cell [0 0 1] to that of atom 22. At the highest image its neighbours are Ge at 3.08, Ge at 3.11, Ge at 3.13, Sr at 3.59, Cl at 3.63, Sr at 3.80 Å. The tries that converged had saddles at 0.292, 0.296 and 0.293 eV.

| Path (Å) | x | y | z | Energy (eV) |
| --- | --- | --- | --- | --- |
| 0.00 | 0.805 | 0.385 | 1.091 | 0.237 |
| 0.41 | 0.829 | 0.380 | 1.083 | 0.247 |
| 0.81 | 0.852 | 0.372 | 1.073 | 0.271 |
| 1.22 | 0.875 | 0.361 | 1.059 | 0.292 |
| 1.62 | 0.898 | 0.346 | 1.042 | 0.280 |
| 2.02 | 0.921 | 0.330 | 1.025 | 0.214 |
| 2.42 | 0.943 | 0.312 | 1.008 | 0.118 |
| 2.83 | 0.963 | 0.294 | 0.992 | 0.033 |
| 3.24 | 0.979 | 0.277 | 0.980 | 0.000 |

Hop 2 takes the ion from the site of atom 29 in cell [0 0 −1] to that of atom 21. At the highest image its neighbours are Ge at 3.04, Ge at 3.05, Ge at 3.07, Sr at 3.52, Sr at 3.53, Sr at 3.82 Å. The tries that converged had saddles at 0.339, 0.340 and 0.342 eV.

| Path (Å) | x | y | z | Energy (eV) |
| --- | --- | --- | --- | --- |
| 0.00 | 0.318 | 0.615 | -0.102 | 0.013 |
| 0.51 | 0.340 | 0.622 | -0.094 | 0.038 |
| 1.03 | 0.367 | 0.635 | -0.080 | 0.158 |
| 1.55 | 0.394 | 0.654 | -0.060 | 0.288 |
| 2.08 | 0.422 | 0.675 | -0.038 | 0.339 |
| 2.73 | 0.453 | 0.702 | -0.009 | 0.267 |
| 3.38 | 0.476 | 0.722 | 0.019 | 0.156 |
| 4.03 | 0.486 | 0.727 | 0.041 | 0.056 |
| 4.68 | 0.493 | 0.732 | 0.058 | 0.000 |

Hop 3 takes the ion from the site of atom 32 in cell [0 0 0] to that of atom 19. At the highest image its neighbours are Cl at 2.91, Ge at 3.01, Ge at 3.04, Sr at 3.83, Sr at 3.89, Sr at 4.03 Å. The tries that converged had saddles at 0.241, 0.240 and 0.239 eV.

| Path (Å) | x | y | z | Energy (eV) |
| --- | --- | --- | --- | --- |
| 0.00 | 0.515 | 0.315 | 0.419 | 0.000 |
| 0.40 | 0.523 | 0.341 | 0.414 | 0.028 |
| 0.79 | 0.536 | 0.376 | 0.410 | 0.117 |
| 1.18 | 0.552 | 0.413 | 0.406 | 0.206 |
| 1.57 | 0.569 | 0.450 | 0.402 | 0.239 |
| 1.98 | 0.588 | 0.488 | 0.399 | 0.196 |
| 2.39 | 0.610 | 0.524 | 0.395 | 0.106 |
| 2.81 | 0.633 | 0.556 | 0.391 | 0.028 |
| 3.24 | 0.652 | 0.572 | 0.389 | 0.011 |

Hop 4 takes the ion from the site of atom 24 in cell [0 0 0] to that of atom 21. At the highest image its neighbours are Cl at 2.76, Ge at 2.97, Ge at 3.05, Sr at 3.32, Sr at 3.56, Sr at 3.94 Å.

| Path (Å) | x | y | z | Energy (eV) |
| --- | --- | --- | --- | --- |
| 0.00 | 0.014 | 0.749 | 0.046 | 0.014 |
| 0.67 | 0.031 | 0.744 | 0.052 | 0.058 |
| 1.34 | 0.083 | 0.739 | 0.056 | 0.367 |
| 2.01 | 0.159 | 0.740 | 0.059 | 0.991 |
| 2.69 | 0.244 | 0.742 | 0.062 | 1.345 |
| 3.34 | 0.325 | 0.744 | 0.065 | 1.070 |
| 4.00 | 0.399 | 0.746 | 0.067 | 0.569 |
| 4.66 | 0.457 | 0.747 | 0.071 | 0.278 |
| 5.31 | 0.477 | 0.744 | 0.072 | 0.238 |

Hop 5 takes the ion from the site of atom 29 in cell [0 0 0] to that of atom 28. At the highest image its neighbours are Cl at 2.96, Ge at 3.10, Ge at 3.14, Cl at 3.40, Sr at 3.59, Cl at 3.90 Å. The tries that converged had saddles at 0.224, 0.225 and 0.224 eV.

| Path (Å) | x | y | z | Energy (eV) |
| --- | --- | --- | --- | --- |
| 0.00 | 0.326 | 0.627 | 0.877 | 0.001 |
| 0.57 | 0.361 | 0.643 | 0.869 | 0.038 |
| 1.13 | 0.405 | 0.673 | 0.856 | 0.160 |
| 1.68 | 0.449 | 0.707 | 0.845 | 0.224 |
| 2.30 | 0.496 | 0.747 | 0.837 | 0.202 |
| 2.91 | 0.541 | 0.785 | 0.843 | 0.221 |
| 3.51 | 0.590 | 0.823 | 0.855 | 0.172 |
| 4.11 | 0.638 | 0.856 | 0.869 | 0.041 |
| 4.70 | 0.674 | 0.873 | 0.877 | 0.002 |

Hop 6 takes the ion from the site of atom 30 in cell [0 1 0] to that of atom 24. At the highest image its neighbours are Cl at 2.90, Ge at 2.97, Ge at 3.05, Sr at 3.63, Sr at 3.64, Sr at 3.68 Å.

| Path (Å) | x | y | z | Energy (eV) |
| --- | --- | --- | --- | --- |
| 0.00 | 0.266 | 1.105 | 0.109 | 0.238 |
| 0.68 | 0.213 | 1.091 | 0.105 | 0.294 |
| 1.37 | 0.170 | 1.059 | 0.099 | 0.512 |
| 2.04 | 0.129 | 1.007 | 0.091 | 0.863 |
| 2.70 | 0.092 | 0.949 | 0.083 | 1.042 |
| 3.56 | 0.048 | 0.875 | 0.073 | 0.775 |
| 4.40 | 0.018 | 0.818 | 0.061 | 0.375 |
| 5.22 | 0.006 | 0.776 | 0.050 | 0.094 |
| 6.04 | 0.003 | 0.750 | 0.042 | 0.000 |

Hop 7 takes the ion from the site of atom 25 in cell [−1 1 0] to that of atom 18. At the highest image its neighbours are Cl at 2.87, Cl at 2.92, Ge at 3.04, Cl at 3.18, Sr at 3.83, Sr at 3.87 Å. The tries that converged had saddles at 0.685, 0.685 and 0.684 eV.

| Path (Å) | x | y | z | Energy (eV) |
| --- | --- | --- | --- | --- |
| 0.00 | -0.138 | 0.992 | 0.256 | 0.001 |
| 0.59 | -0.120 | 0.981 | 0.263 | 0.048 |
| 1.16 | -0.081 | 0.956 | 0.279 | 0.288 |
| 1.71 | -0.039 | 0.931 | 0.299 | 0.565 |
| 2.26 | 0.005 | 0.909 | 0.319 | 0.684 |
| 2.97 | 0.067 | 0.895 | 0.346 | 0.548 |
| 3.67 | 0.127 | 0.893 | 0.368 | 0.321 |
| 4.37 | 0.164 | 0.892 | 0.376 | 0.260 |
| 5.05 | 0.206 | 0.889 | 0.378 | 0.269 |

Hop 8 takes the ion from the site of atom 33 in cell [1 0 0] to that of atom 25. At the highest image its neighbours are Cl at 2.84, Ge at 2.89, Cl at 2.94, Sr at 3.63, Cl at 3.79, Sr at 3.98 Å.

| Path (Å) | x | y | z | Energy (eV) |
| --- | --- | --- | --- | --- |
| 0.00 | 0.999 | 0.255 | 0.453 | 0.269 |
| 1.01 | 0.992 | 0.222 | 0.444 | 0.322 |
| 2.04 | 0.985 | 0.184 | 0.429 | 0.460 |
| 3.07 | 0.976 | 0.127 | 0.397 | 0.890 |
| 4.11 | 0.948 | 0.068 | 0.347 | 1.300 |
| 4.86 | 0.916 | 0.041 | 0.310 | 1.008 |
| 5.61 | 0.879 | 0.021 | 0.276 | 0.490 |
| 6.39 | 0.856 | 0.009 | 0.259 | 0.288 |
| 7.18 | 0.848 | 0.009 | 0.253 | 0.238 |

Hop 9 takes the ion from the site of atom 36 in cell [0 0 0] to that of atom 18. At the highest image its neighbours are Cl at 2.75, Ge at 2.86, Cl at 3.39, Sr at 3.77, Sr at 3.89, Sr at 3.98 Å.

| Path (Å) | x | y | z | Energy (eV) |
| --- | --- | --- | --- | --- |
| 0.00 | 0.158 | 0.513 | 0.252 | 0.002 |
| 0.76 | 0.169 | 0.539 | 0.258 | 0.078 |
| 1.53 | 0.171 | 0.589 | 0.273 | 0.422 |
| 2.31 | 0.165 | 0.650 | 0.298 | 0.989 |
| 3.09 | 0.167 | 0.717 | 0.324 | 1.251 |
| 3.87 | 0.195 | 0.783 | 0.346 | 0.944 |
| 4.66 | 0.231 | 0.840 | 0.366 | 0.465 |
| 5.46 | 0.266 | 0.868 | 0.378 | 0.292 |
| 6.28 | 0.282 | 0.875 | 0.380 | 0.265 |

Hop 10 takes the ion from the site of atom 35 in cell [0 0 0] to that of atom 23. At the highest image its neighbours are Cl at 2.81, Ge at 2.95, Cl at 2.99, Sr at 3.77, Sr at 4.02, Sr at 4.23 Å.

| Path (Å) | x | y | z | Energy (eV) |
| --- | --- | --- | --- | --- |
| 0.00 | 0.154 | 0.002 | 0.750 | 0.010 |
| 0.79 | 0.183 | 0.010 | 0.753 | 0.086 |
| 1.59 | 0.241 | 0.025 | 0.758 | 0.317 |
| 2.41 | 0.309 | 0.054 | 0.768 | 0.589 |
| 3.24 | 0.370 | 0.095 | 0.792 | 0.888 |
| 4.08 | 0.413 | 0.138 | 0.828 | 1.104 |
| 5.02 | 0.451 | 0.184 | 0.873 | 0.748 |
| 5.96 | 0.482 | 0.222 | 0.914 | 0.297 |
| 6.88 | 0.490 | 0.242 | 0.923 | 0.264 |

Hop 11 takes the ion from the site of atom 24 in cell [1 −1 1] to that of atom 22. At the highest image its neighbours are Ge at 2.92, Ge at 2.93, Sr at 3.66, Sr at 3.75, Cl at 3.76, Sr at 3.98 Å.

| Path (Å) | x | y | z | Energy (eV) |
| --- | --- | --- | --- | --- |
| 0.00 | 1.007 | -0.273 | 1.044 | 0.239 |
| 1.18 | 1.001 | -0.244 | 1.043 | 0.305 |
| 2.36 | 0.992 | -0.189 | 1.040 | 0.585 |
| 3.53 | 0.990 | -0.105 | 1.020 | 1.369 |
| 4.71 | 0.991 | -0.001 | 0.993 | 1.906 |
| 5.90 | 1.002 | 0.107 | 0.973 | 1.342 |
| 7.08 | 1.006 | 0.192 | 0.958 | 0.569 |
| 8.24 | 0.999 | 0.245 | 0.956 | 0.302 |
| 9.39 | 0.993 | 0.273 | 0.956 | 0.239 |

Hop 12 takes the ion from the site of atom 35 in cell [0 1 0] to that of atom 28. At the highest image its neighbours are Cl at 2.95, Cl at 3.06, Ge at 3.09, Cl at 3.15, Sr at 3.64, Sr at 3.79 Å.

| Path (Å) | x | y | z | Energy (eV) |
| --- | --- | --- | --- | --- |
| 0.00 | 0.150 | 1.001 | 0.749 | 0.002 |
| 0.91 | 0.179 | 0.996 | 0.752 | 0.095 |
| 1.81 | 0.251 | 0.991 | 0.753 | 0.335 |
| 2.69 | 0.339 | 0.979 | 0.757 | 0.546 |
| 3.56 | 0.415 | 0.939 | 0.770 | 0.798 |
| 4.43 | 0.482 | 0.896 | 0.798 | 0.983 |
| 5.51 | 0.575 | 0.874 | 0.841 | 0.703 |
| 6.60 | 0.654 | 0.882 | 0.874 | 0.316 |
| 7.70 | 0.699 | 0.885 | 0.884 | 0.265 |

Hop 13 takes the ion from the site of atom 29 in cell [0 0 0] to that of atom 17. At the highest image its neighbours are Cl at 2.79, Cl at 2.79, Sr at 3.41, Ge at 3.49, Ge at 3.50, Sr at 3.75 Å.

| Path (Å) | x | y | z | Energy (eV) |
| --- | --- | --- | --- | --- |
| 0.00 | 0.294 | 0.614 | 0.882 | 0.001 |
| 0.88 | 0.342 | 0.611 | 0.861 | 0.173 |
| 1.75 | 0.396 | 0.595 | 0.827 | 0.836 |
| 2.64 | 0.445 | 0.556 | 0.789 | 1.628 |
| 3.53 | 0.471 | 0.501 | 0.751 | 1.907 |
| 4.42 | 0.447 | 0.447 | 0.713 | 1.653 |
| 5.31 | 0.398 | 0.407 | 0.674 | 0.871 |
| 6.20 | 0.343 | 0.389 | 0.639 | 0.180 |
| 7.09 | 0.294 | 0.386 | 0.618 | 0.000 |

Hop 14 takes the ion from the site of atom 20 in cell [−1 0 0] to that of atom 17. At the highest image its neighbours are Cl at 2.96, Cl at 2.98, Ge at 3.06, Ge at 3.06, Sr at 3.35, Sr at 3.45 Å.

| Path (Å) | x | y | z | Energy (eV) |
| --- | --- | --- | --- | --- |
| 0.00 | -0.312 | 0.113 | 0.616 | 0.001 |
| 0.91 | -0.242 | 0.122 | 0.616 | 0.190 |
| 1.82 | -0.159 | 0.143 | 0.623 | 0.673 |
| 2.73 | -0.079 | 0.192 | 0.638 | 1.423 |
| 3.63 | 0.002 | 0.252 | 0.648 | 1.737 |
| 4.53 | 0.082 | 0.311 | 0.638 | 1.394 |
| 5.42 | 0.160 | 0.358 | 0.623 | 0.654 |
| 6.33 | 0.244 | 0.379 | 0.616 | 0.180 |
| 7.24 | 0.313 | 0.386 | 0.616 | 0.000 |

Hop 15 takes the ion from the site of atom 36 in cell [1 0 0] to that of atom 25. At the highest image its neighbours are Cl at 2.81, Cl at 2.81, Ge at 3.37, Ge at 3.42, Sr at 3.49, Sr at 3.49 Å.

| Path (Å) | x | y | z | Energy (eV) |
| --- | --- | --- | --- | --- |
| 0.00 | 1.156 | 0.504 | 0.254 | 0.269 |
| 1.07 | 1.150 | 0.486 | 0.250 | 0.368 |
| 2.16 | 1.115 | 0.427 | 0.240 | 0.964 |
| 3.26 | 1.059 | 0.344 | 0.220 | 1.940 |
| 4.37 | 0.998 | 0.246 | 0.203 | 2.312 |
| 5.56 | 0.932 | 0.143 | 0.223 | 1.813 |
| 6.75 | 0.873 | 0.057 | 0.244 | 0.759 |
| 7.93 | 0.845 | 0.005 | 0.252 | 0.311 |
| 9.09 | 0.846 | -0.005 | 0.254 | 0.257 |

Hop 16 takes the ion from the site of atom 34 in cell [0 0 0] to that of atom 32. At the highest image its neighbours are Ge at 2.91, Ge at 2.92, Sr at 3.42, Sr at 3.52, Sr at 3.91, Sr at 4.01 Å.

| Path (Å) | x | y | z | Energy (eV) |
| --- | --- | --- | --- | --- |
| 0.00 | 0.499 | 0.756 | 0.576 | 0.014 |
| 1.09 | 0.502 | 0.726 | 0.571 | 0.255 |
| 2.20 | 0.503 | 0.682 | 0.555 | 0.767 |
| 3.33 | 0.508 | 0.605 | 0.525 | 1.606 |
| 4.48 | 0.505 | 0.504 | 0.492 | 2.209 |
| 5.58 | 0.499 | 0.403 | 0.466 | 1.620 |
| 6.68 | 0.499 | 0.322 | 0.442 | 0.771 |
| 7.80 | 0.498 | 0.275 | 0.428 | 0.256 |
| 8.92 | 0.501 | 0.244 | 0.424 | 0.010 |

A hop's forward barrier is its saddle less its start, and its backward one the saddle less its end. The last column is the furthest that any other atom ends from where it began, which is large when the hop rearranges its surroundings.

| Hop | Length (Å) | Start (eV) | Saddle (eV) | End (eV) | Forward (eV) | Back (eV) | Steps | Others move (Å) |
| --- | --- | --- | --- | --- | --- | --- | --- | --- |
| 1 | 3.64 | 0.237 | 0.292 | 0.000 | 0.055 | 0.292 | 33 | 0.98 |
| 2 | 3.67 | 0.013 | 0.339 | 0.000 | 0.326 | 0.339 | 55 | 0.66 |
| 3 | 3.71 | 0.000 | 0.239 | 0.011 | 0.239 | 0.228 | 42 | 0.39 |
| 4 | 3.79 | 0.014 | 1.345 | 0.238 | 1.331 | 1.107 | 45 | 0.95 |
| 5 | 3.94 | 0.001 | 0.224 | 0.002 | 0.223 | 0.222 | 43 | 0.59 |
| 6 | 4.15 | 0.238 | 1.042 | 0.000 | 0.804 | 1.041 | 63 | 1.01 |
| 7 | 4.16 | 0.001 | 0.684 | 0.269 | 0.683 | 0.415 | 66 | 0.65 |
| 8 | 4.20 | 0.269 | 1.300 | 0.238 | 1.031 | 1.062 | 63 | 0.88 |
| 9 | 4.24 | 0.002 | 1.251 | 0.265 | 1.249 | 0.986 | 64 | 0.83 |
| 10 | 4.47 | 0.010 | 1.104 | 0.264 | 1.094 | 0.840 | 58 | 0.74 |
| 11 | 4.76 | 0.239 | 1.906 | 0.239 | 1.667 | 1.667 | 36 | 0.98 |
| 12 | 4.78 | 0.002 | 0.983 | 0.265 | 0.981 | 0.718 | 67 | 0.77 |
| 13 | 4.81 | 0.001 | 1.907 | 0.000 | 1.906 | 1.907 | 36 | 0.61 |
| 14 | 5.07 | 0.001 | 1.737 | 0.000 | 1.736 | 1.737 | 39 | 0.65 |
| 15 | 5.10 | 0.269 | 2.312 | 0.257 | 2.042 | 2.055 | 57 | 0.93 |
| 16 | 5.13 | 0.014 | 2.209 | 0.010 | 2.196 | 2.199 | 42 | 0.57 |

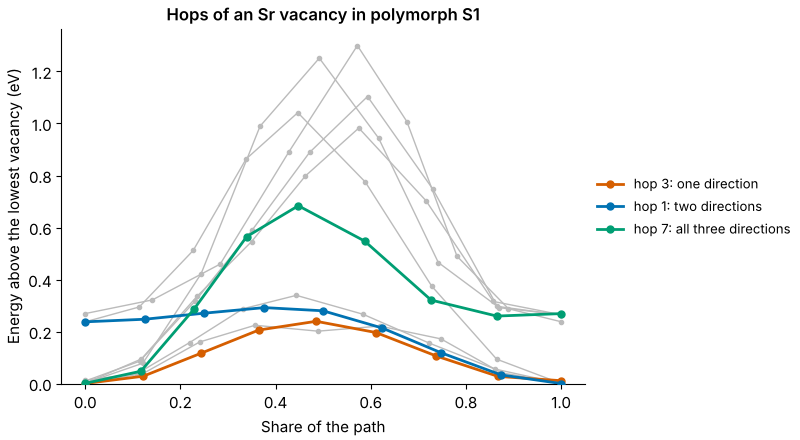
The energy along the ten lowest hops of an Sr vacancy in polymorph S1, with a point for each image of the band. The coloured ones are those that first open a way across the crystal.

The ends also give a vacancy's energy on each kind of site. Where the lowest and highest differ, the vacancy can relax in more than one way.

| Atoms | Lowest end (eV) | Highest end (eV) |
| --- | --- | --- |
| 17, 18, 19, 20, 27, 28, 29 and 30 | 0.000 | 0.002 |
| 21, 23, 32 and 34 | 0.010 | 0.014 |
| 22, 24, 31 and 33 | 0.237 | 0.239 |
| 25, 26, 35 and 36 | 0.257 | 0.269 |

An easy hop may only rattle a vacancy between two sites. So the hops and their copies under the symmetry were added in order of their saddles, until they joined a site to its own image in another cell. That saddle, measured from the lowest vacancy, is the barrier to crossing the crystal.

| Crosses | Barrier (eV) | Set by hop |
| --- | --- | --- |
| along [0 1 0] | 0.239 | 3 |
| within the (0 0 1) planes | 0.292 | 1 |
| in all three directions | 0.684 | 7 |

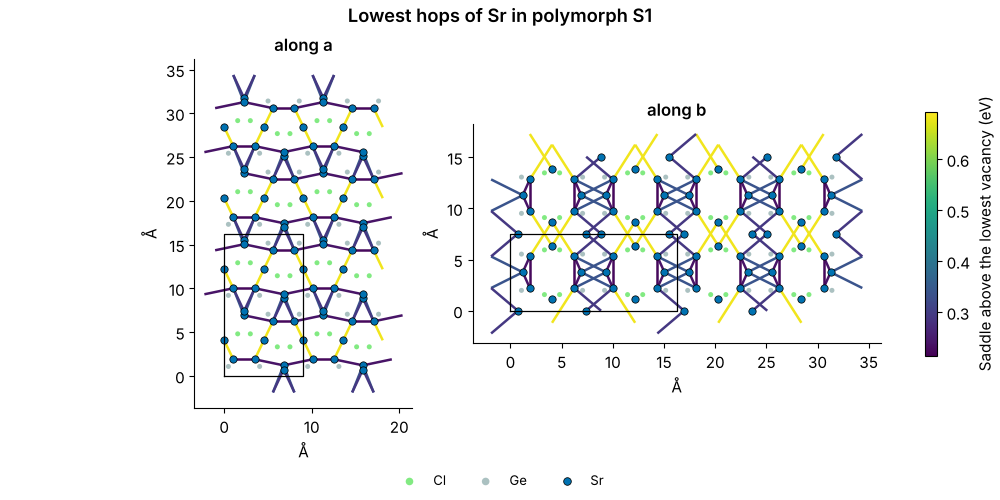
The Sr sites of polymorph S1 (outlined) and the hops between them whose saddles lie at most 0.68 eV above the lowest vacancy, drawn as straight lines and coloured by that height. They cross the crystal in all three directions. The black outline is the smallest cell (a, b, c = 7.52, 9.06, 16.24 Å; α, β, γ = 90°, 90°, 90°), whose axes needn't be the conventional cell's. Hops that overlap in projection may lie at different depths.

A vacancy's strain and charge reach its images, so the limiting hops were found again in 3×2×2 cells (432 sites, 18.1 Å wide). The largest of the changes in a hop's forward barrier, its backward barrier and its saddle's height above the band's lowest point is taken as the error, or 0.01 eV if it's less.

| Hop | The band's energies in the larger box (eV) | Forward and back there (eV) | In the first box (eV) |
| --- | --- | --- | --- |
| 1 | 0.000, 0.013, 0.047, 0.077, 0.062, -0.003, -0.094, -0.171, -0.190 | 0.077, 0.267 | 0.055, 0.292 |
| 3 | 0.000, 0.014, 0.101, 0.198, 0.238, 0.195, 0.099, 0.017, 0.003 | 0.238, 0.235 | 0.239, 0.228 |
| 7 | 0.000, 0.039, 0.274, 0.555, 0.676, 0.544, 0.319, 0.249, 0.258 | 0.676, 0.417 | 0.683, 0.415 |

An Sr vacancy crosses the crystal along [0 1 0] over 0.24 ± 0.01 eV, within the (0 0 1) planes over 0.29 ± 0.03 eV and in all three directions over 0.68 ± 0.01 eV. The error is the change in the limiting hop's own barrier in a larger box,
  though a way in more directions may need an earlier row's hop too, and share its error. It leaves out any change in that hop's height above the lowest vacancy, and the potential's own error.

With no vacancies put in, no diffusion of Sr through the framework was resolved in 40 ps at up to 1325 K.

## Diffusion of Cl with vacancies

A perfect crystal this small has no vacancies, so 1 of its 48 Cl ions was taken out, at random, and the cell was given a charge of +1. That stands for a doped sample whose dopants don't trap the vacancies. Each run had the lattice of the perfect crystal at its temperature, settled for 10 ps and was followed for 120 ps. D is a sixth of the slope of the mean squared displacement, between a tenth and four tenths of the run, with an error from resampling the ions. A hop is a move of over 1.8 Å in 2 ps. A run counts if under a tenth of the other atoms ended over 2 Å from where they began, and either D is over three times its error with ten ions beyond 2 Å, or over twice its error with five beyond 6 Å.

| Time (ps) | 950 K (Å²) | 1050 K (Å²) | 1140 K (Å²) | 1230 K (Å²) | 1320 K (Å²) |
| --- | --- | --- | --- | --- | --- |
| 0.1 | 0.403 | 0.458 | 0.503 | 0.537 | 0.582 |
| 0.2 | 0.678 | 0.785 | 0.879 | 0.953 | 1.045 |
| 0.3 | 0.859 | 0.999 | 1.123 | 1.221 | 1.328 |
| 0.6 | 1.055 | 1.293 | 1.488 | 1.670 | 1.821 |
| 1.1 | 1.113 | 1.447 | 1.752 | 2.014 | 2.301 |
| 2.0 | 1.171 | 1.702 | 2.069 | 2.552 | 3.031 |
| 3.7 | 1.316 | 2.019 | 2.558 | 3.374 | 4.369 |
| 6.6 | 1.518 | 2.650 | 3.311 | 4.746 | 6.730 |
| 12.0 | 1.852 | 3.542 | 4.800 | 6.982 | 10.600 |
| 18.0 | 2.300 | 4.597 | 6.115 | 9.304 | 15.478 |
| 24.0 | 2.940 | 5.974 | 7.199 | 11.198 | 20.117 |
| 30.0 | 3.389 | 7.106 | 7.810 | 13.807 | 24.837 |
| 36.0 | 3.785 | 7.685 | 9.048 | 15.398 | 30.330 |
| 42.0 | 4.205 | 8.352 | 10.164 | 17.629 | 35.490 |
| 48.0 | 4.784 | 9.535 | 11.016 | 19.080 | 40.308 |

The Nernst–Einstein conductivity is σ = n q² D / kT, which takes the ions to move independently. The second conductivity uses the displacement of all the ions together over 5 ps, which includes their correlations but is noisier, and counts hops that are later undone. Where under two ions went beyond 6 Å, the motion may be only local, and both are upper limits.

| T (K) | Hops | Ions beyond 2 Å | Beyond 6 Å | Other atoms moved (%) | D (cm²/s) | Principal values of D (cm²/s) | σ, independent (S/cm) | σ, together (S/cm) |
| --- | --- | --- | --- | --- | --- | --- | --- | --- |
| 950 | 38 | 18 | 0 | 0 | at most 1.33e-6 ± 2.51e-7 | 3.58e-6, 4.38e-7, 0 | 1.70e-2 | 4.51e-2 ± 1.26e-2 |
| 1050 | 124 | 31 | 5 | 0 | 2.70e-6 ± 4.30e-7 | 6.17e-6, 1.85e-6, 7.23e-8 | 3.09e-2 | 1.28e-1 ± 3.87e-2 |
| 1140 | 221 | 33 | 9 | 0 | 2.84e-6 ± 5.03e-7 | 6.57e-6, 1.84e-6, 9.82e-8 | 2.96e-2 | 2.11e-1 ± 5.07e-2 |
| 1230 | 278 | 39 | 13 | 0 | 5.67e-6 ± 1.00e-6 | 1.29e-5, 3.83e-6, 2.83e-7 | 5.43e-2 | 1.83e-1 ± 4.58e-2 |
| 1320 | 398 | 46 | 32 | 0 | 1.38e-5 ± 2.08e-6 | 3.26e-5, 8.45e-6, 3.75e-7 | 1.22e-1 | 3.81e-1 ± 8.68e-2 |

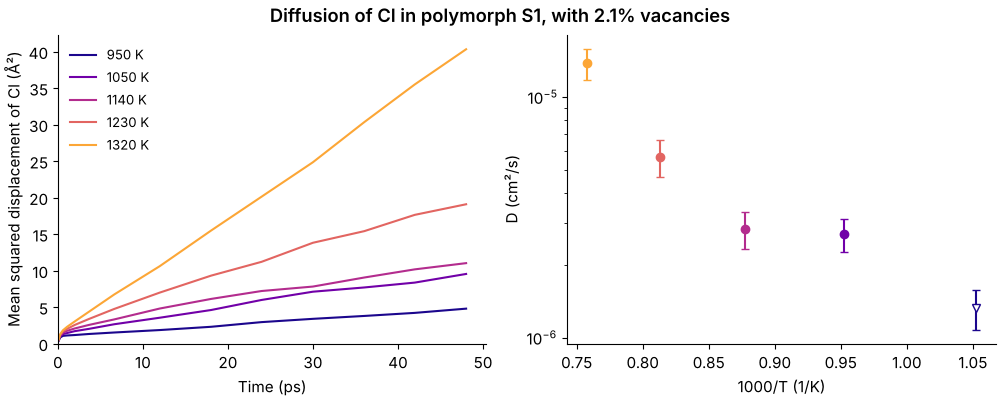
The mean squared displacement of Cl in polymorph S1 with 2.1% of its sites empty, and its diffusion coefficient against inverse temperature in the runs with a resolved D and an intact framework. Open triangles are upper limits, from runs in which under two ions went 6 Å, and no line is fitted to them.

At 1320 K the slope is 0.829 Å²/ps, so D = 0.829/6 Å²/ps = 1.38 × 10⁻⁵ cm²/s. There n = 47/7478 Å³ = 6.29 × 10²¹ cm⁻³, q = e and kT = 0.1137 eV. So σ = 6.29 × 10²¹ × 1.602 × 10⁻¹⁹ × 1.38 × 10⁻⁵ / 0.1137 = 1.22 × 10⁻¹ S/cm.

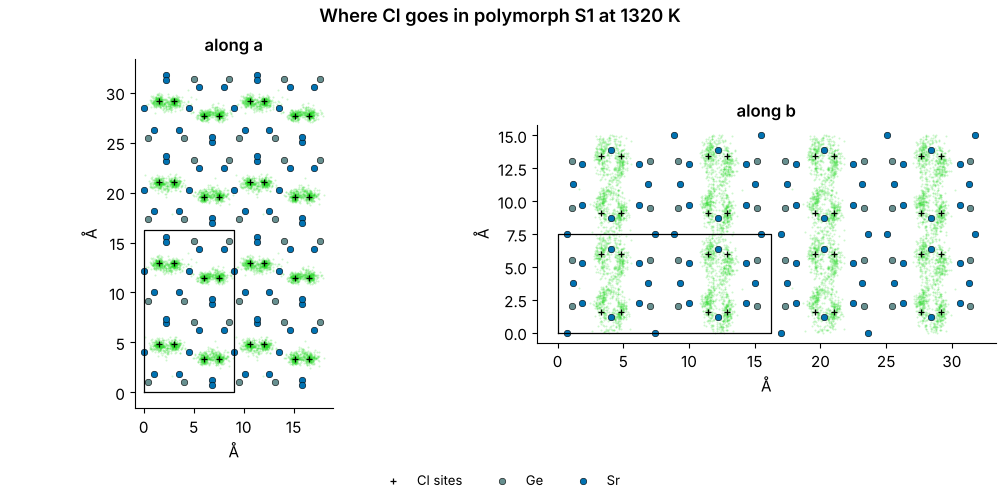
The positions that Cl took in polymorph S1 at 1320 K (small dots), from 41 frames folded into one cell and repeated. Crosses are its sites at rest, and circles the other atoms.

With 1 vacancy on 48 Cl sites (2.1%), Cl has a D of 1.4 × 10⁻⁵ cm²/s at 1320 K, which by Nernst and Einstein is a conductivity of 1.2 × 10⁻¹ S/cm. The runs don't lie on one Arrhenius line, so no activation energy is given. The number of vacancies was chosen and not calculated. The perfect crystal's D at 1325 K is 1.03 × 10⁻⁵/1.38 × 10⁻⁵ = 74% of that with vacancies at 1320 K. So there much of the motion needs no vacancy put in, and a colder crystal need not follow the same trend.


